# Raman spectra of a single crystal: RbCu2BO3, polymorph S13

The nominal charges in RbCu2BO3 are Rb +1, Cu +1, B +3 and O -2.

The modes are from r²SCAN+rVV10, and the response to a field from r²SCAN, in our DFT code.

A single crystal shows a mode's Raman tensor entry by entry. With the laser polarised along i and the analyser along j, a line's area goes as the square of the entry ij, summed over a degenerate mode's partners, times (ν₀ − ν)⁴ (n + 1)/ν, as in a powder. So turning the crystal sorts the lines by symmetry. The tensors are those calculated for the Raman spectrum, in the Cartesian axes of the relaxed cell, and are printed in its log.

The largest area is that of the mode at 100 cm⁻¹ (Ag) in the geometry xx, where the squared entry is 1.1241 Å⁴/amu. With that as 100, at 532 nm and 300 K, the areas are:

| cm⁻¹ | Symmetry | xx | yy | zz | yz | xz | xy |
| --- | --- | --- | --- | --- | --- | --- | --- |
| 56.9 | Ag | 2.9 | 0.4 | 4.0 | 0.0 | 0.1 | 0.0 |
| 59.4 | Bg | 0.0 | 0.0 | 0.0 | 1.6 | 0.0 | 0.0 |
| 66.1 | Bg | 0.0 | 0.0 | 0.0 | 0.2 | 0.0 | 3.2 |
| 68.7 | Ag | 7.0 | 7.4 | 8.8 | 0.0 | 1.2 | 0.0 |
| 76.0 | Ag | 32.6 | 11.5 | 3.7 | 0.0 | 8.6 | 0.0 |
| 91.5 | Bg | 0.0 | 0.0 | 0.0 | 2.8 | 0.0 | 0.3 |
| 99.9 | Ag | 100.0 | 1.3 | 6.4 | 0.0 | 20.3 | 0.0 |
| 109.2 | Ag | 0.3 | 38.8 | 0.0 | 0.0 | 5.3 | 0.0 |
| 112.6 | Bg | 0.0 | 0.0 | 0.0 | 0.1 | 0.0 | 10.0 |
| 136.1 | Bg | 0.0 | 0.0 | 0.0 | 0.3 | 0.0 | 1.6 |
| 136.9 | Ag | 87.7 | 0.1 | 0.8 | 0.0 | 24.0 | 0.0 |
| 151.0 | Ag | 17.0 | 9.5 | 1.2 | 0.0 | 7.1 | 0.0 |
| 163.3 | Bg | 0.0 | 0.0 | 0.0 | 9.4 | 0.0 | 1.0 |
| 177.1 | Ag | 2.3 | 3.2 | 6.6 | 0.0 | 3.9 | 0.0 |
| 181.6 | Bg | 0.0 | 0.0 | 0.0 | 0.2 | 0.0 | 0.1 |
| 202.1 | Bg | 0.0 | 0.0 | 0.0 | 0.7 | 0.0 | 4.1 |
| 240.7 | Ag | 1.9 | 0.5 | 0.7 | 0.0 | 4.2 | 0.0 |
| 249.1 | Bg | 0.0 | 0.0 | 0.0 | 2.1 | 0.0 | 0.1 |
| 360.7 | Bg | 0.0 | 0.0 | 0.0 | 6.6 | 0.0 | 0.1 |
| 369.0 | Ag | 3.0 | 0.9 | 0.7 | 0.0 | 2.6 | 0.0 |
| 396.5 | Ag | 0.3 | 0.6 | 0.1 | 0.0 | 3.0 | 0.0 |
| 428.7 | Bg | 0.0 | 0.0 | 0.0 | 1.4 | 0.0 | 0.3 |
| 495.1 | Bg | 0.0 | 0.0 | 0.0 | 0.0 | 0.0 | 1.4 |
| 557.7 | Ag | 3.1 | 23.7 | 15.1 | 0.0 | 19.3 | 0.0 |
| 610.6 | Bg | 0.0 | 0.0 | 0.0 | 1.0 | 0.0 | 0.0 |
| 618.2 | Ag | 4.9 | 17.7 | 2.7 | 0.0 | 0.0 | 0.0 |
| 669.4 | Ag | 5.8 | 4.1 | 5.6 | 0.0 | 0.3 | 0.0 |
| 690.9 | Bg | 0.0 | 0.0 | 0.0 | 2.8 | 0.0 | 0.8 |
| 724.6 | Bg | 0.0 | 0.0 | 0.0 | 0.2 | 0.0 | 0.1 |
| 725.7 | Ag | 1.3 | 0.1 | 0.0 | 0.0 | 1.6 | 0.0 |
| 920.7 | Ag | 0.3 | 1.7 | 0.3 | 0.0 | 1.2 | 0.0 |
| 930.1 | Bg | 0.0 | 0.0 | 0.0 | 1.1 | 0.0 | 1.8 |
| 1156.9 | Ag | 0.2 | 1.8 | 3.1 | 0.0 | 7.7 | 0.0 |
| 1182.3 | Bg | 0.0 | 0.0 | 0.0 | 1.3 | 0.0 | 6.1 |
| 1351.7 | Ag | 0.2 | 3.1 | 1.4 | 0.0 | 0.5 | 0.0 |
| 1384.1 | Bg | 0.0 | 0.0 | 0.0 | 0.9 | 0.0 | 0.0 |

The Raman tensors are static ones, which hold for a laser well below the crystal's electronic transitions. On its k-mesh, r²SCAN+rVV10 gives 2.18 eV for both the gap and the smallest direct gap. The r²SCAN run for the field gives a gap of 2.22 eV on its own mesh. HSE06 gives 3.40 eV, on the mesh of its run in a field. The laser's 2.33 eV lies within the range of these gaps, so the light may be absorbed, and the scattering may be resonant or nearly so.

These gaps are only a guide to where absorption starts, since semilocal functionals tend to make gaps too small, a k-mesh can miss the band edges, and excitons are left out. The modes' frequencies and symmetries don't depend on the laser, but the strengths are those of scattering far from resonance, and a spectrum measured with this laser may have different ones.

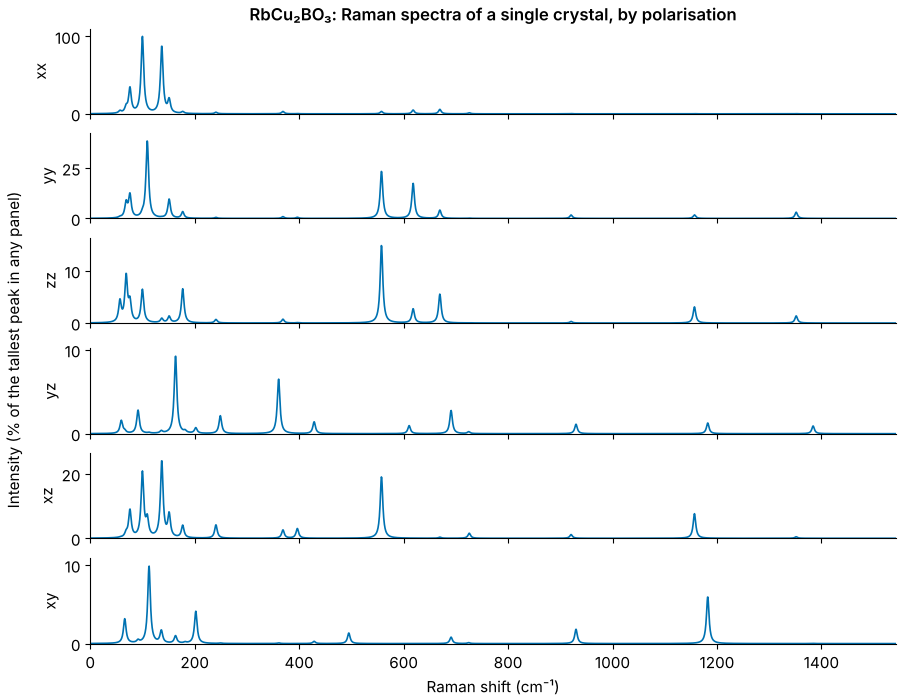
The Raman spectra of a single crystal of polymorph S13 of RbCu2BO3 at 532 nm and 300 K, with resonance left out. Each panel's two letters are the Cartesian axes along which the incoming and the scattered light are polarised, and each has its own scale. Lines are drawn 6 cm⁻¹ wide.
